# The vibrations of Al5N3P2O12

The nominal charges in Al5N3P2O12 are Al +3, N +5, P -3 and O -2. These are the harmonic vibrations of its low states, in a learned interatomic potential.

## S1, at 0.0 meV/atom

Harmonic phonons, in a supercell of 88 atoms: the mean frequency is 15.70 THz and the highest 72.76 THz.
This small supercell only interpolates most wave vectors, so imaginary modes in it are weak evidence of instability. They came out at q = (0.5, 0, 0.5), 1.63i THz (its cell is too large to follow); q = (0.5, 0, 0), 0.65i THz (its cell is too large to follow).
On the mesh, 0.1% of the modes came out below 0.3i THz. Imaginary modes count as real in what follows.
The zero-point energy is 97.4 meV/atom. The vibrational free energy is 74.1 meV/atom at 300 K and -104.1 at 900 K, with entropies of 1.95 and 4.61 k per atom.

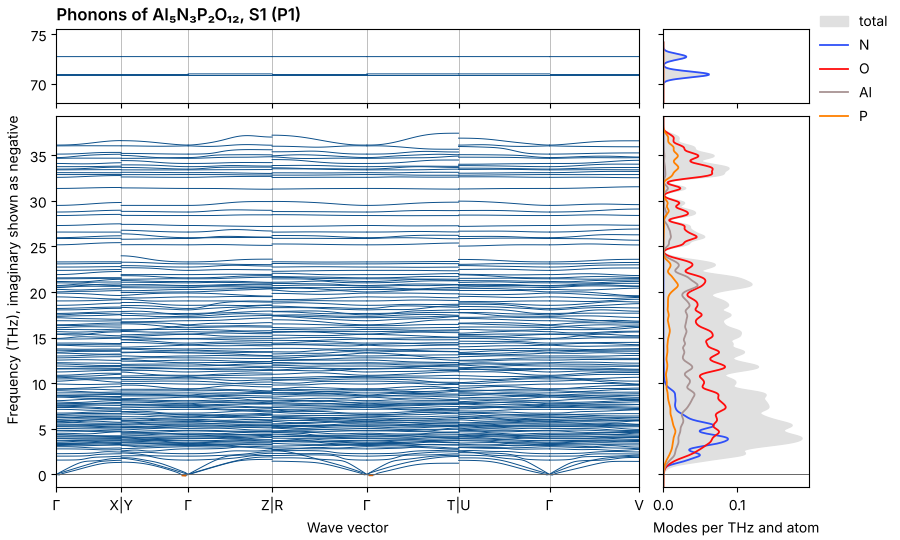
The phonon dispersion of S1, the lowest state, and its density of states by element, from finite displacements in a supercell of 704 atoms in the learned potential, with no splitting of longitudinal and transverse optical modes at Γ (the frequency axis is broken). A branch dips to 0.13i THz, but only where it is interpolated: at the wave vectors that the supercell holds, none is imaginary. The search's smaller supercell had given 1.63i THz at q = (0.5, 0, 0.5), which this one doesn't bear out. The top tenth of the frequency range, which ends near 72.8 THz, is 100% N by kinetic energy, and the lowest 15% of the modes are 42% N and 37% O.

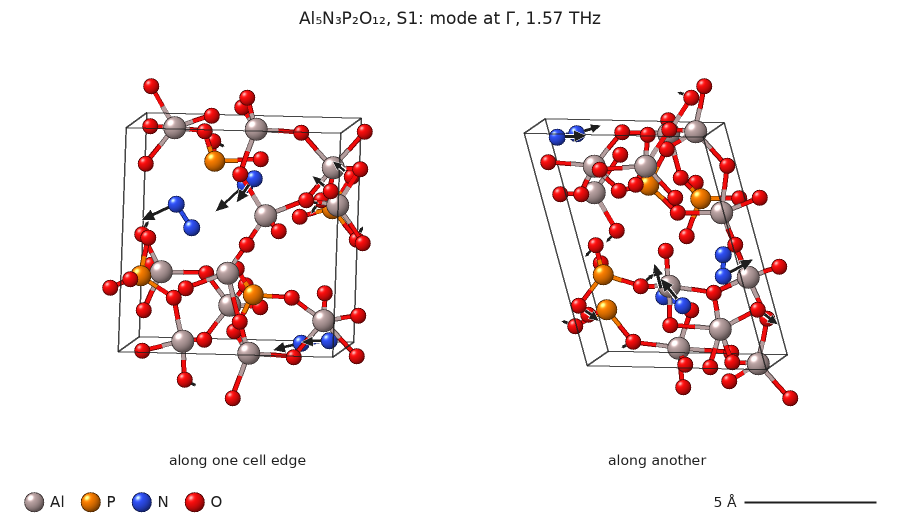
The lowest optical mode at Γ, in S1: 1.57 THz (52 cm⁻¹). By kinetic energy it is 77% N and 16% O. The arrows give the atoms' displacements, much enlarged and seen along two edges of the cell. Those under 15% of the largest are left out.

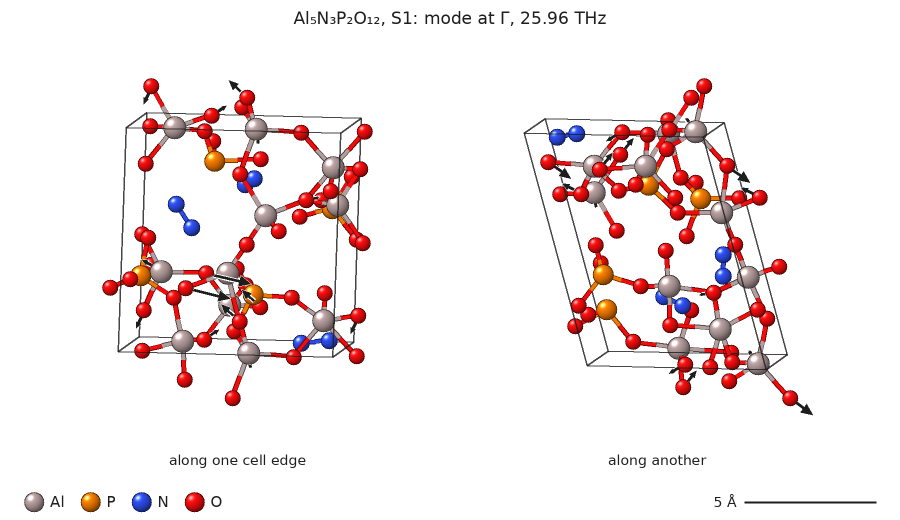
The mode at Γ in which O carries most of the motion, in S1: 25.96 THz (866 cm⁻¹). By kinetic energy it is 84% O and 15% Al. The arrows give the atoms' displacements, much enlarged and seen along two edges of the cell. Those under 15% of the largest are left out.

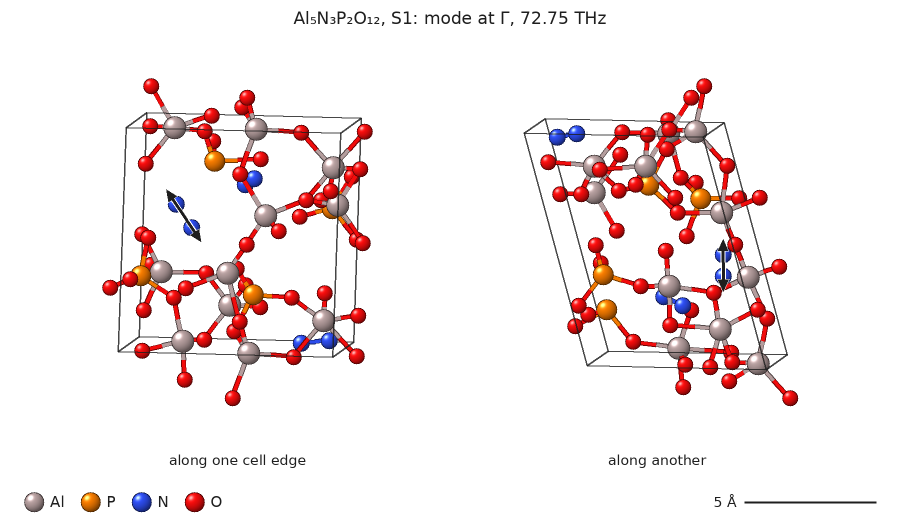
The highest mode at Γ, in S1: 72.75 THz (2426 cm⁻¹). By kinetic energy it is 100% N. The arrows give the atoms' displacements, much enlarged and seen along two edges of the cell. Those under 15% of the largest are left out.

## S2, at +0.4 meV/atom

Harmonic phonons, in a supercell of 88 atoms: the mean frequency is 15.66 THz and the highest 71.72 THz.
This small supercell only interpolates most wave vectors, so imaginary modes in it are weak evidence of instability. They came out at q = (0.5, 0, 0.5), 1.43i THz (its cell is too large to follow); q = (0.5, 0, 0), 0.83i THz (its cell is too large to follow).
On the mesh, 0.2% of the modes came out below 0.3i THz. Imaginary modes count as real in what follows.
The zero-point energy is 97.2 meV/atom. The vibrational free energy is 73.5 meV/atom at 300 K and -106.1 at 900 K, with entropies of 1.98 and 4.64 k per atom.

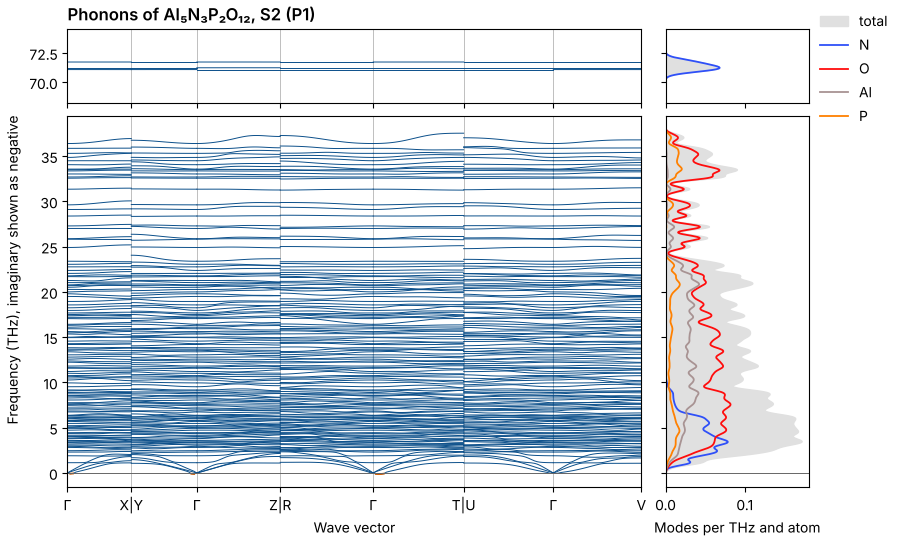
The phonon dispersion of S2, at +0.4 meV/atom, and its density of states by element, from finite displacements in a supercell of 704 atoms in the learned potential, with no splitting of longitudinal and transverse optical modes at Γ (the frequency axis is broken). A branch dips to 0.13i THz, but only where it is interpolated: at the wave vectors that the supercell holds, none is imaginary. The search's smaller supercell had given 1.43i THz at q = (0.5, 0, 0.5), which this one doesn't bear out. The top tenth of the frequency range, which ends near 71.7 THz, is 100% N by kinetic energy, and the lowest 15% of the modes are 45% N and 35% O.

## S3, at +5.3 meV/atom

Harmonic phonons, in a supercell of 88 atoms: the mean frequency is 15.75 THz and the highest 72.37 THz.
This small supercell only interpolates most wave vectors, so imaginary modes in it are weak evidence of instability. They came out at q = (0.5, 0, 0.5), 1.13i THz (its cell is too large to follow); q = (0.5, 0, 0), 0.91i THz (its cell is too large to follow).
The zero-point energy is 97.7 meV/atom. The vibrational free energy is 74.1 meV/atom at 300 K and -105.0 at 900 K, with entropies of 1.97 and 4.63 k per atom.

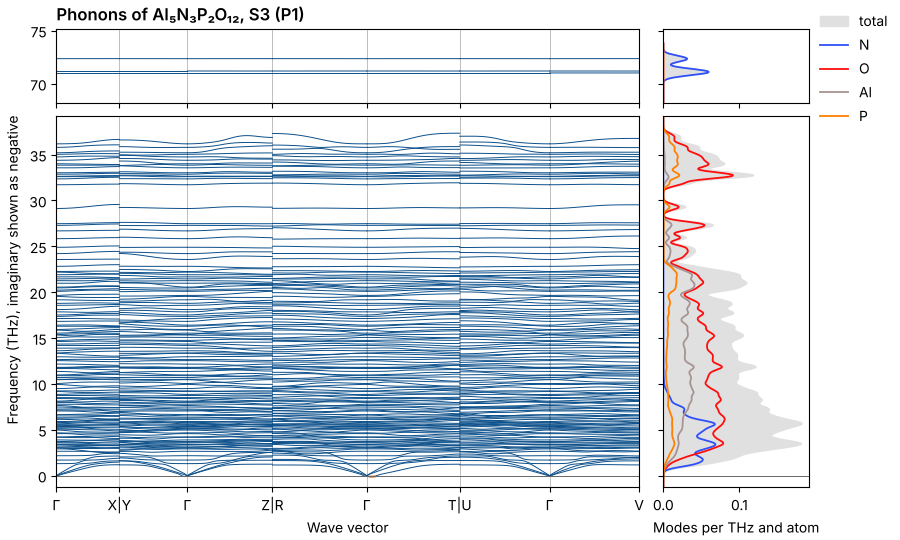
The phonon dispersion of S3, at +5.3 meV/atom, and its density of states by element, from finite displacements in a supercell of 704 atoms in the learned potential, with no splitting of longitudinal and transverse optical modes at Γ (the frequency axis is broken). A branch dips to 0.12i THz, but only where it is interpolated: at the wave vectors that the supercell holds, none is imaginary. The search's smaller supercell had given 1.13i THz at q = (0.5, 0, 0.5), which this one doesn't bear out. The top tenth of the frequency range, which ends near 72.4 THz, is 100% N by kinetic energy, and the lowest 15% of the modes are 41% N and 39% O.
